# Work function: LuGa2W3, polymorph S1

The slabs' levels are VASP's, in r²SCAN+rVV10.

LuGa2W3 is treated as an alloy, with no charges.

## Set-up

The slabs are cut from polymorph S1, as DFT relaxed it. The slabs are those of the surface energies, with the same indices.

As it is calculated here, without spin or U, the crystal is a metal, so it has a work function and no band edges. That is the energy from the Fermi level to the vacuum just outside a face.

## The (010) face

The slab has 72 atoms in 3 repeats of the crystal, and as cut is 11.0 Å thick. No thicker one was run in DFT.

This is VASP's electrostatic energy of an electron, averaged over planes, on the slab's own zero. Each pair is a height above the slab's middle in Å and the energy in eV.

```
−12.63 6.949; −12.13 6.949; −11.63 6.949; −11.13 6.949; −10.63 6.948; −10.13 6.947; −9.63 6.944; −9.13 6.936; −8.63 6.911; −8.13 6.825; −7.63 6.540; −7.13 5.614; −6.63 2.757; −6.13 −5.450; −5.63 −13.073; −5.13 −8.820; −4.63 −1.110; −4.13 −1.641; −3.63 −11.531; −3.13 −13.241; −2.63 −3.481; −2.13 0.369; −1.63 −6.955; −1.13 −14.339; −0.63 −8.237; −0.13 −0.039; 0.37 −2.763; 0.87 −12.721; 1.37 −12.167; 1.87 −2.072; 2.37 −0.016; 2.87 −8.694; 3.37 −14.311; 3.87 −6.566; 4.37 −0.003; 4.87 −4.293; 5.37 −12.277; 5.87 −10.554; 6.37 −0.660; 6.87 4.510; 7.37 6.190; 7.87 6.718; 8.37 6.879; 8.87 6.927; 9.37 6.941; 9.87 6.946; 10.37 6.948; 10.87 6.948; 11.37 6.949; 11.87 6.949; 12.37 6.949; 12.87 6.949
```

The vacuum level, read 1.5 Å from the cell's edge, is 6.949 eV. It changes by 0.001 eV over the next 0.7 Å inward.

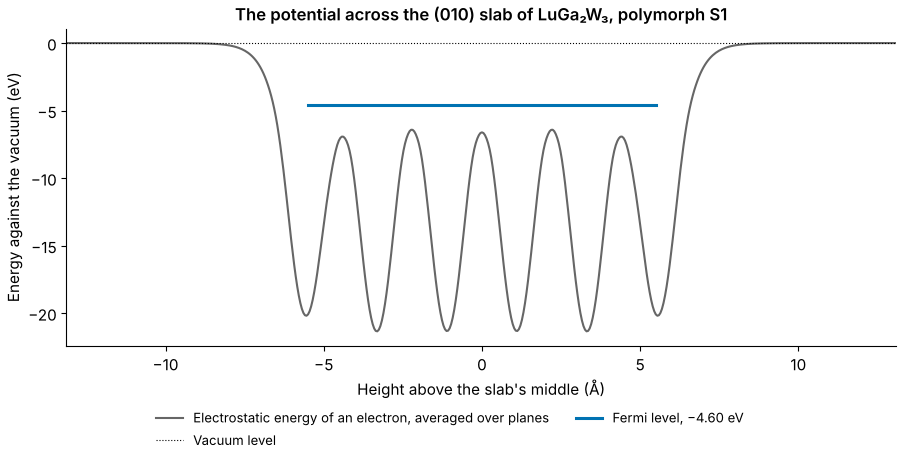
The potential across the (010) slab in r²SCAN+rVV10, with its Fermi level.

At each point of the relaxation the driver returned the mean vacuum level and the Fermi level, in eV.

| Point | Vacuum | Fermi level | Difference |
| --- | --- | --- | --- |
| 1 | 6.933 | 2.357 | 4.576 |
| 2 | 6.949 | 2.352 | 4.597 |
| 3 | 6.942 | 2.355 | 4.587 |
| 4 | 6.948 | 2.353 | 4.595 |

```
 E-fermi :   2.3521     XC(G=0):  -7.7886     alpha+bet : -8.0833
```

The slab's Fermi level is 2.352 eV, so its work function is 4.60 eV.

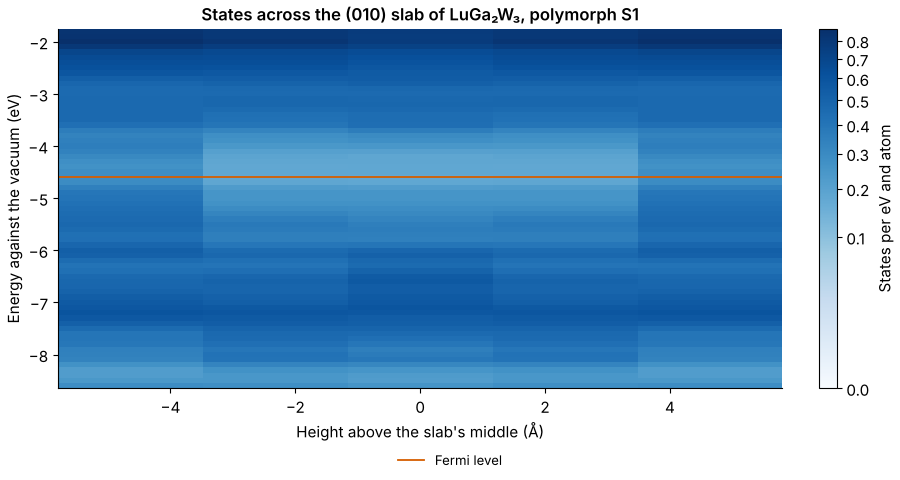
The density of states in slices across the (010) slab in r²SCAN+rVV10, counting only what lies within the atoms' spheres, with each atom shared between its two nearest slices. It comes from a 5×3×1 mesh with each level broadened by a Gaussian of 0.1 eV, so edges are blurred and a wide band can show false dips. The colour scale is stretched at its low end, so that faint states show.

## The (012) face

The slab has 72 atoms in 3 repeats of the crystal, and as cut is 13.7 Å thick. No thicker one was run in DFT.

This is VASP's electrostatic energy of an electron, averaged over planes, on the slab's own zero. Each pair is a height above the slab's middle in Å and the energy in eV.

```
−13.95 5.415; −13.45 5.414; −12.95 5.412; −12.45 5.409; −11.95 5.405; −11.45 5.400; −10.95 5.395; −10.45 5.389; −9.95 5.382; −9.45 5.370; −8.95 5.341; −8.45 5.251; −7.95 4.947; −7.45 3.832; −6.95 1.736; −6.45 0.891; −5.95 −0.189; −5.45 −1.542; −4.95 −3.717; −4.45 −5.919; −3.95 −6.035; −3.45 −8.609; −2.95 −9.424; −2.45 −7.335; −1.95 −6.985; −1.45 −7.173; −0.95 −9.245; −0.45 −9.453; 0.05 −7.738; 0.55 −9.718; 1.05 −8.790; 1.55 −7.093; 2.05 −6.987; 2.55 −7.680; 3.05 −9.615; 3.55 −7.974; 4.05 −5.984; 4.55 −5.670; 5.05 −3.195; 5.55 −1.291; 6.05 0.107; 6.55 1.022; 7.05 2.066; 7.55 4.211; 8.05 5.039; 8.55 5.278; 9.05 5.349; 9.55 5.373; 10.05 5.383; 10.55 5.390; 11.05 5.396; 11.55 5.401; 12.05 5.406; 12.55 5.409; 13.05 5.412; 13.55 5.414; 14.05 5.416
```

The vacuum level, read 1.5 Å from the cell's edge, is 5.412 eV. It changes by 0.005 eV over the next 0.7 Å inward.

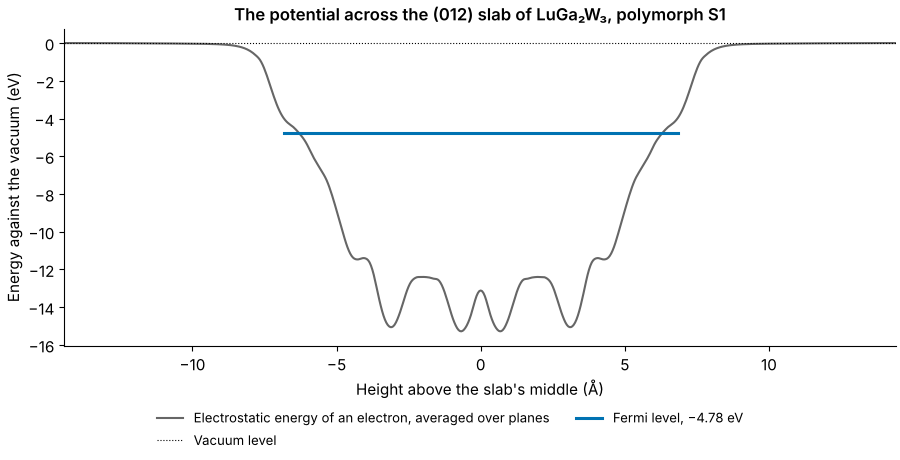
The potential across the (012) slab in r²SCAN+rVV10, with its Fermi level.

```
 E-fermi :   0.6367     XC(G=0):  -6.2346     alpha+bet : -6.2359
```

The slab's Fermi level is 0.637 eV, so its work function is 4.78 eV.

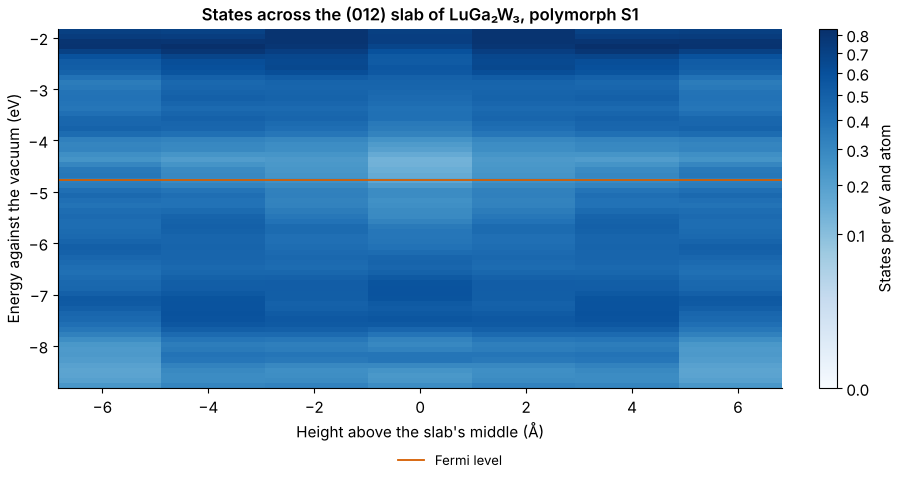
The density of states in slices across the (012) slab in r²SCAN+rVV10, counting only what lies within the atoms' spheres, with each atom shared between its two nearest slices. It comes from a 5×2×1 mesh with each level broadened by a Gaussian of 0.1 eV, so edges are blurred and a wide band can show false dips. The colour scale is stretched at its low end, so that faint states show.

## Result and limits

In r²SCAN+rVV10 the work function is 4.60 eV on (010) and 4.78 eV on (012). The faces are clean and in vacuum. Water, adsorbates or another termination add dipoles, which would move these levels. Spin–orbit coupling is left out. (012) is at PET-MAD's geometry, and has no error bar.

The electronic cycles of (010) met their limit on the energy while the density's residual was still 0.036, so its levels against the vacuum are less sure than an error bar would say. The electronic cycles of (012) met their limit on the energy while the density's residual was still 0.047, so its levels against the vacuum are less sure than an error bar would say.

Further known sources of error: the electrons' incomplete convergence.
